# The vibrations of Np5Ge4F28

The nominal charges in Np5Ge4F28 are Np +4, Ge +2 and F -1. These are the harmonic vibrations of its low states, in the open learned potential PET-OMat (pet-omat-s v1.0.0), an open potential that learned PBE.

## S1, at 0.0 meV/atom

Harmonic phonons, in a supercell of 74 atoms: the mean frequency is 6.09 THz and the highest 16.12 THz.
This small supercell only interpolates most wave vectors, so imaginary modes in it are weak evidence of instability. They came out at q = (0, 0.5, 0), 1.92i THz (its cell is too large to follow); q = (0.5, 0.5, 0), 1.86i THz (its cell is too large to follow); q = (0, 0.5, 0.5), 1.77i THz (its cell is too large to follow); q = (0, 0, 0.5), 1.70i THz (its cell is too large to follow).
On the mesh, 1.9% of the modes came out below 0.3i THz. Imaginary modes count as real in what follows.
The zero-point energy is 38.0 meV/atom. The vibrational free energy is -15.5 meV/atom at 300 K and -313.4 at 900 K, with entropies of 3.92 and 7.08 k per atom.

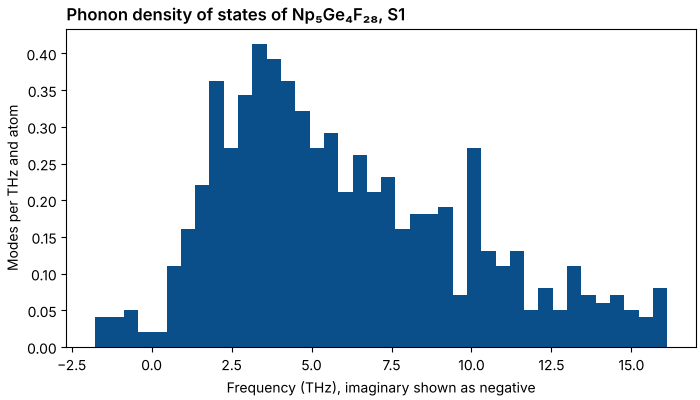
The harmonic phonon density of states of S1, from a supercell of 74 atoms in the learned potential. The mean frequency is 6.09 THz and the highest 16.12 THz.
